# The search for the structures of Sm4Au3Br11

The nominal charges in Sm4Au3Br11 are Sm +2, Au +1 and Br -1. A search relaxed 36299 starts, in cells of up to 54 atoms, and found 4522 distinct states, numbered from the lowest. These energies come from a learned interatomic potential, not from DFT, and are for static structures at zero pressure. They are in meV per atom above the lowest state. A structure is given by its space group, its conventional cell in Å and degrees, and one atom of each site, with its Wyckoff position and fractional coordinates. Wave vectors and meshes refer to the primitive cell that was calculated, which isn't always the one printed. An atom's neighbours are those within 1.2 times the distance of its nearest, with each distance scaled by the two atoms' covalent radii, and any within the sum of those radii.

## The course of the search

Of the states, 5 lie within 5 meV/atom of the lowest, 8 within 10, 99 within 25, 1207 within 50 and 3246 within 100. After the first search, 3 more lineages each began from starts of their own, and then all were merged. Before the merger the first search ended at 0.0 meV/atom, and the others at +26.7, +26.8 and +22.6. No start reached the lowest state directly: it came from changing or reordering another, so a lower state may well exist. Within 50 meV/atom of it, starts reached 1207 states, 760 of them only once and 94 twice. By the Chao1 estimate about 3036 more in that range were missed.

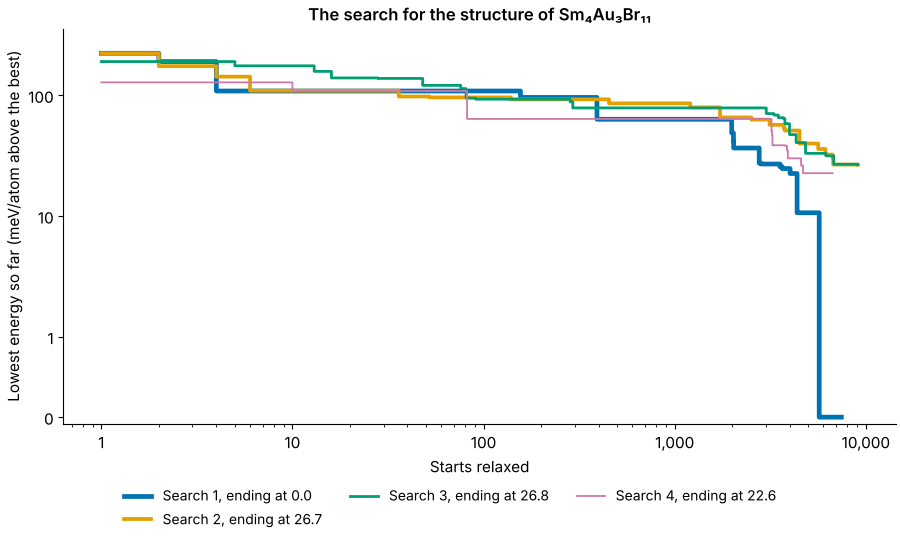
The lowest energy against the number of starts in 4 independent searches, which ended at 0.0, 26.7, 26.8 and 22.6 meV/atom above the lowest state. They were then merged, and 3,960 more starts, not shown, found nothing lower. The energy axis is linear up to 1 meV/atom and logarithmic above.

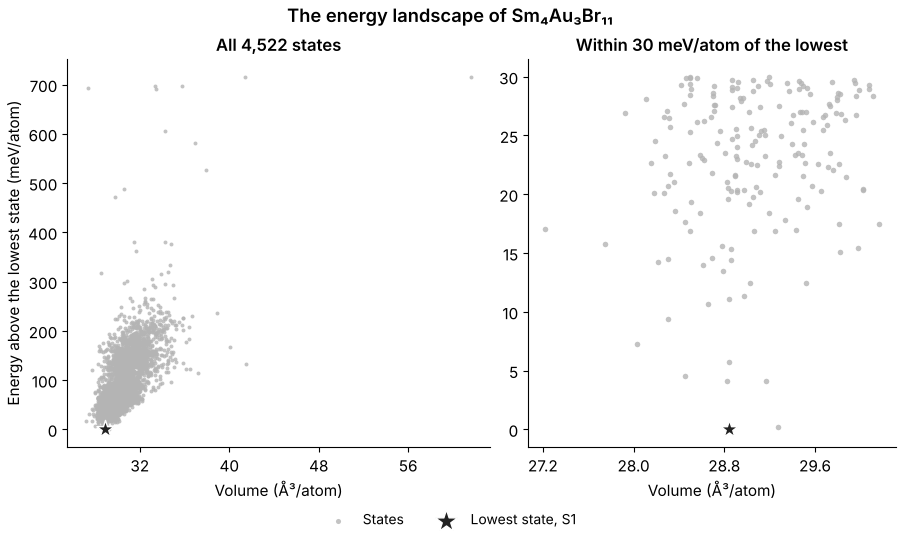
The energy and volume of the 4,522 states that the search relaxed fully, of which 186 lie within 30 meV/atom of the lowest. The lowest, S1, has space group P1 and 28.84 Å³/atom. Only the lower starts were followed to the end, so high states are under-counted.

## The low-lying structures

S1, with 36 atoms in the cell that was calculated:
P1; a 7.530, b 8.280, c 17.776, α 96.3, β 99.4, γ 105.8
Sm 0.051 0.101 0.373
Sm 0.032 0.904 0.624
Sm 0.032 0.406 0.624
Sm 0.050 0.600 0.374
Sm 0.984 0.199 0.866
Sm 0.102 0.805 0.127
Sm 0.916 0.683 0.868
Sm 0.144 0.319 0.126
Au 0.487 0.855 0.982
Au 0.878 0.380 0.998
Au 0.635 0.175 0.062
Au 0.184 0.614 0.991
Au 0.883 0.043 0.005
Au 0.189 0.961 0.988
Br 0.234 0.924 0.488
Br 0.234 0.422 0.488
Br 0.341 0.326 0.982
Br 0.732 0.674 0.014
Br 0.407 0.651 0.156
Br 0.666 0.345 0.841
Br 0.666 0.884 0.838
Br 0.414 0.133 0.164
Br 0.172 0.966 0.806
Br 0.912 0.031 0.193
Br 0.905 0.514 0.191
Br 0.172 0.498 0.806
Br 0.271 0.391 0.304
Br 0.310 0.731 0.656
Br 0.820 0.119 0.694
Br 0.772 0.774 0.340
Br 0.849 0.583 0.510
Br 0.849 0.082 0.510
Br 0.262 0.885 0.302
Br 0.309 0.231 0.659
Br 0.803 0.614 0.692
Br 0.773 0.274 0.342
Sm has 6 or 8 Br at 2.85–3.18 Å; Au has 2 or 3 Br at 2.64–3.44 Å (uncounted ones from 3.35).
Volume 28.84 Å³/atom. Energy 0.0 meV/atom.
By those neighbours, the Sm polyhedra share corners, edges and faces with one another and form sheets; the Au polyhedra share corners and edges with one another and form isolated groups. All the bonds between cations and anions together form sheets.

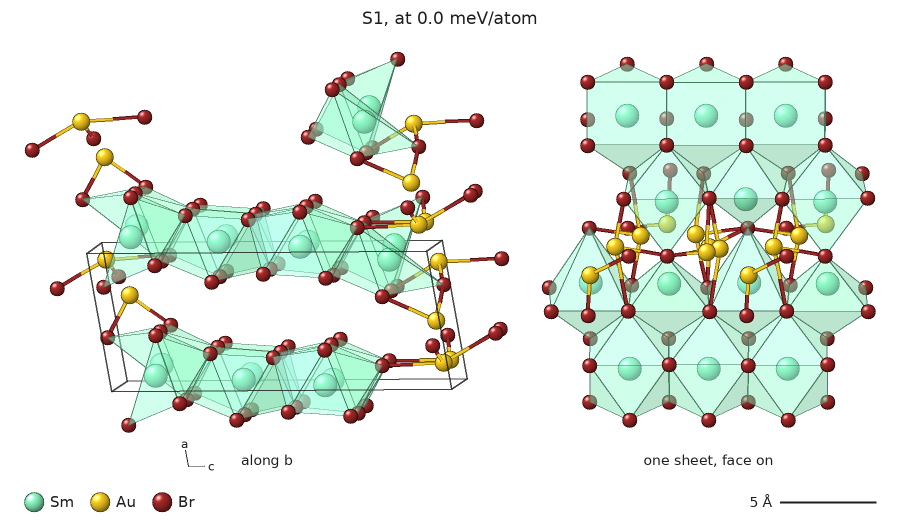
S1, at 0.0 meV/atom, seen along b (left) and as one sheet, face on (right), with its conventional cell outlined. Polyhedra are drawn round Sm.

S2, with 36 atoms in the cell that was calculated:
P1; a 7.594, b 8.306, c 17.775, α 96.4, β 101.2, γ 103.7
Sm 0.062 0.095 0.375
Sm 0.042 0.899 0.626
Sm 0.041 0.401 0.626
Sm 0.063 0.594 0.375
Sm 0.987 0.194 0.867
Sm 0.118 0.802 0.134
Sm 0.937 0.687 0.868
Sm 0.168 0.308 0.133
Au 0.502 0.832 0.992
Au 0.908 0.382 0.003
Au 0.603 0.164 0.009
Au 0.198 0.614 0.998
Au 0.898 0.041 0.006
Au 0.207 0.954 0.995
Br 0.243 0.912 0.492
Br 0.242 0.411 0.492
Br 0.352 0.325 0.988
Br 0.754 0.670 0.014
Br 0.420 0.636 0.163
Br 0.685 0.359 0.838
Br 0.683 0.886 0.836
Br 0.422 0.109 0.165
Br 0.183 0.963 0.810
Br 0.922 0.032 0.192
Br 0.924 0.507 0.191
Br 0.181 0.488 0.810
Br 0.286 0.378 0.310
Br 0.315 0.717 0.661
Br 0.831 0.120 0.693
Br 0.791 0.776 0.338
Br 0.862 0.584 0.509
Br 0.862 0.082 0.509
Br 0.274 0.875 0.308
Br 0.314 0.218 0.663
Br 0.819 0.617 0.691
Br 0.790 0.278 0.340
Sm has 6 or 8 Br at 2.84–3.18 Å; Au has 1 or 3 Br at 2.58–3.35 Å (uncounted ones from 3.35).
Volume 29.27 Å³/atom. Energy +0.2 meV/atom.
By those neighbours, the Sm polyhedra share corners, edges and faces with one another and form sheets; the Au polyhedra share corners with one another and form isolated groups. All the bonds between cations and anions together form sheets.

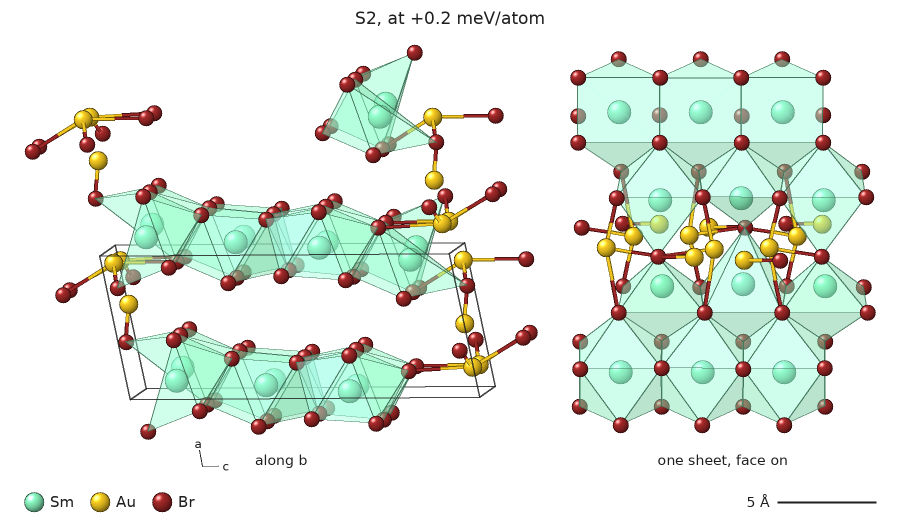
S2, at +0.2 meV/atom, seen along b (left) and as one sheet, face on (right), with its conventional cell outlined. Polyhedra are drawn round Sm.

S3, with 36 atoms in the cell that was calculated:
P1; a 7.712, b 8.258, c 16.843, α 82.7, β 87.0, γ 77.3
Sm 0.868 0.129 0.616
Sm 0.200 0.874 0.385
Sm 0.198 0.373 0.385
Sm 0.869 0.630 0.616
Sm 0.984 0.230 0.136
Sm 0.084 0.773 0.866
Sm 0.036 0.724 0.137
Sm 0.032 0.280 0.864
Au 0.587 0.840 0.994
Au 0.178 0.387 0.003
Au 0.480 0.165 0.007
Au 0.889 0.618 0.998
Au 0.189 0.043 0.006
Au 0.879 0.961 0.995
Br 0.853 0.916 0.486
Br 0.849 0.420 0.486
Br 0.729 0.333 0.988
Br 0.339 0.672 0.013
Br 0.816 0.606 0.806
Br 0.252 0.397 0.195
Br 0.255 0.925 0.196
Br 0.813 0.079 0.805
Br 0.751 0.007 0.171
Br 0.317 0.997 0.830
Br 0.315 0.468 0.832
Br 0.753 0.536 0.169
Br 0.613 0.421 0.658
Br 0.967 0.689 0.319
Br 0.459 0.082 0.347
Br 0.110 0.814 0.681
Br 0.219 0.584 0.515
Br 0.215 0.088 0.516
Br 0.609 0.922 0.654
Br 0.958 0.190 0.320
Br 0.455 0.583 0.343
Br 0.101 0.315 0.683
Sm has 6 or 8 Br at 2.84–3.19 Å; Au has 1 or 3 Br at 2.58–3.33 Å.
Volume 28.82 Å³/atom. Energy +4.1 meV/atom.
By those neighbours, the Sm polyhedra share corners, edges and faces with one another and form sheets; the Au polyhedra share corners with one another and form isolated groups. All the bonds between cations and anions together form sheets.

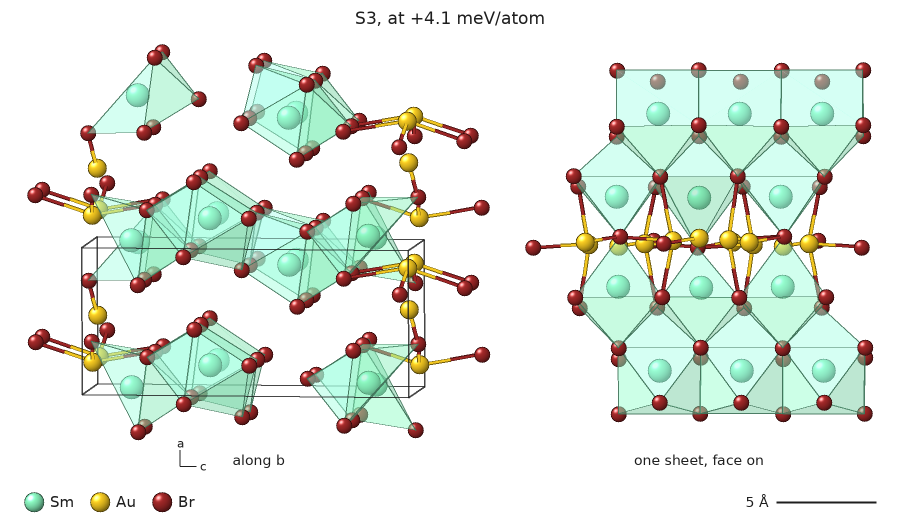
S3, at +4.1 meV/atom, seen along b (left) and as one sheet, face on (right), with its conventional cell outlined. Polyhedra are drawn round Sm.

S4, with 36 atoms in the cell that was calculated:
P-1; a 7.544, b 8.249, c 17.299, α 95.7, β 100.9, γ 92.2
Sm 2i 0.656 0.655 0.624
Sm 2i 0.344 0.843 0.376
Sm 2i 0.992 0.466 0.876
Sm 2i 0.000 0.967 0.859
Au 2i 0.121 0.795 0.009
Au 2i 0.222 0.131 0.016
Au 2i 0.415 0.895 0.945
Br 2i 0.693 0.882 0.502
Br 2i 0.697 0.383 0.503
Br 2i 0.281 0.505 0.020
Br 2i 0.237 0.229 0.835
Br 2i 0.754 0.295 0.174
Br 2i 0.270 0.304 0.192
Br 2i 0.722 0.193 0.812
Br 2i 0.937 0.428 0.689
Br 2i 0.567 0.592 0.330
Br 2i 0.055 0.070 0.318
Br 2i 0.436 0.908 0.671
Sm has 5 to 8 Br at 2.86–3.18 Å; Au has 1 to 3 Br at 2.55–3.32 Å; Au–Au contacts of 2.56 Å.
Volume 29.17 Å³/atom. Energy +4.1 meV/atom.
By those neighbours, the Sm polyhedra share edges and faces with one another and form sheets; the Au polyhedra share corners with one another and form isolated groups. All the bonds between cations and anions together form sheets.

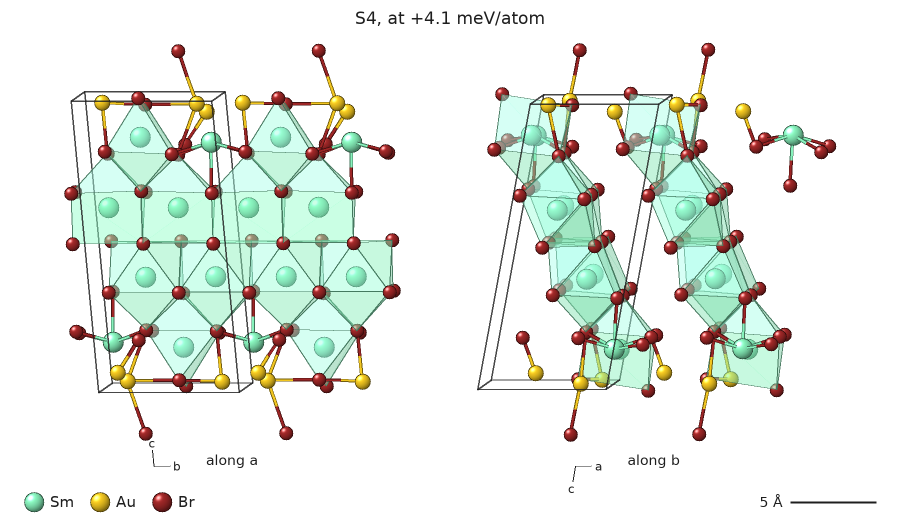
S4, at +4.1 meV/atom, seen along a (left) and along b (right), with its conventional cell outlined. Polyhedra are drawn round Sm where four to nine neighbours enclose it.

S5, with 36 atoms in the cell that was calculated:
P-1; a 7.516, b 8.233, c 16.685, α 96.7, β 91.7, γ 91.7
Sm 2i 0.667 0.351 0.388
Sm 2i 0.334 0.147 0.613
Sm 2i 0.459 0.037 0.125
Sm 2i 0.447 0.537 0.143
Au 2i 0.714 0.633 0.017
Au 2i 0.621 0.295 0.010
Au 2i 0.063 0.606 0.056
Br 2i 0.689 0.132 0.519
Br 2i 0.687 0.636 0.518
Br 2i 0.775 0.004 0.022
Br 2i 0.703 0.310 0.195
Br 2i 0.306 0.191 0.801
Br 2i 0.816 0.199 0.824
Br 2i 0.195 0.277 0.166
Br 2i 0.922 0.599 0.348
Br 2i 0.579 0.422 0.679
Br 2i 0.076 0.900 0.651
Br 2i 0.428 0.081 0.315
Sm has 5 to 8 Br at 2.87–3.23 Å; Au has 1 to 3 Br at 2.54–3.30 Å; Au–Au contacts of 2.55 Å.
Volume 28.46 Å³/atom. Energy +4.5 meV/atom.
By those neighbours, the Sm polyhedra share edges and faces with one another and form sheets; the Au polyhedra share corners with one another and form isolated groups. All the bonds between cations and anions together form sheets.

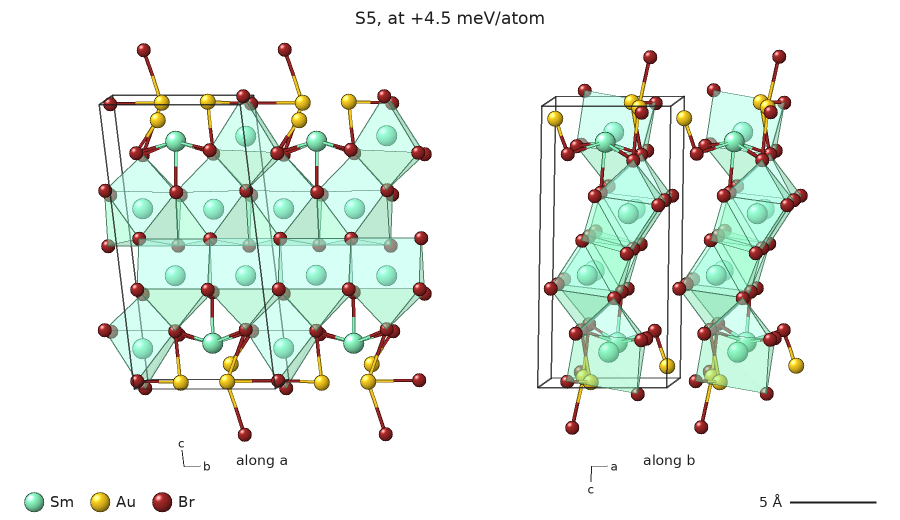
S5, at +4.5 meV/atom, seen along a (left) and along b (right), with its conventional cell outlined. Polyhedra are drawn round Sm where four to nine neighbours enclose it.

S6, with 36 atoms in the cell that was calculated:
P-1; a 7.290, b 8.272, c 17.915, α 99.1, β 97.6, γ 99.5
Sm 2i 0.521 0.837 0.878
Sm 2i 0.477 0.665 0.125
Sm 2i 0.604 0.003 0.626
Sm 2i 0.625 0.520 0.636
Au 2i 0.681 0.692 0.497
Au 2i 0.672 0.355 0.474
Au 2i 0.028 0.434 0.561
Br 2i 0.695 0.649 0.989
Br 2i 0.699 0.150 0.988
Br 2i 0.753 0.031 0.481
Br 2i 0.905 0.308 0.669
Br 2i 0.096 0.176 0.345
Br 2i 0.612 0.248 0.304
Br 2i 0.399 0.257 0.694
Br 2i 0.739 0.089 0.803
Br 2i 0.755 0.966 0.158
Br 2i 0.251 0.399 0.193
Br 2i 0.247 0.534 0.842
Sm has 5 to 8 Br at 2.86–3.20 Å; Au has 1 or 2 Br at 2.54–3.01 Å.
Volume 28.84 Å³/atom. Energy +5.7 meV/atom.
By those neighbours, the Sm polyhedra share edges and faces with one another and form sheets; the Au polyhedra share corners with one another and form isolated groups. All the bonds between cations and anions together form sheets.

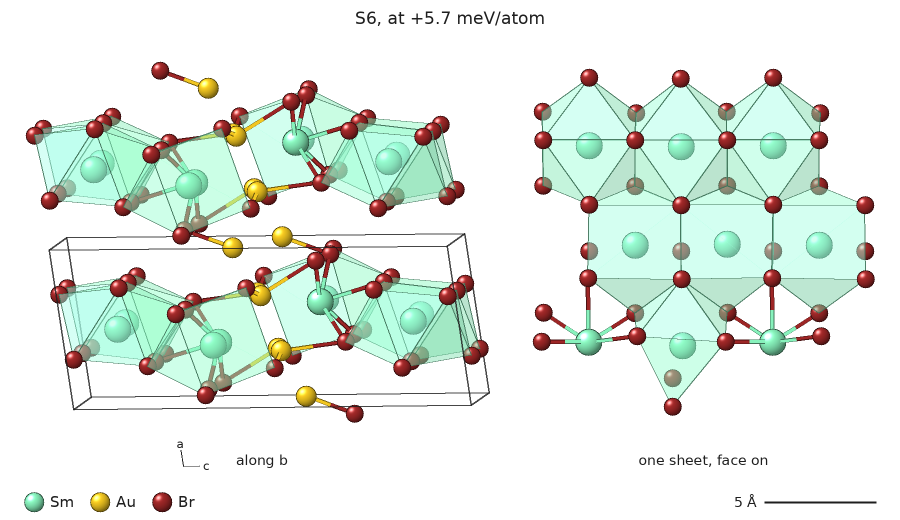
S6, at +5.7 meV/atom, seen along b (left) and as one sheet, face on (right), with its conventional cell outlined. Polyhedra are drawn round Sm where four to nine neighbours enclose it.

S7, with 36 atoms in the cell that was calculated:
P-1; a 7.363, b 8.252, c 16.753, α 95.5, β 93.6, γ 93.2
Sm 2i 0.163 0.858 0.890
Sm 2i 0.841 0.640 0.112
Sm 2i 0.955 0.554 0.626
Sm 2i 0.930 0.048 0.640
Au 2i 0.149 0.201 0.508
Au 2i 0.206 0.879 0.527
Au 2i 0.492 0.108 0.562
Br 2i 0.422 0.612 0.852
Br 2i 0.190 0.140 0.019
Br 2i 0.271 0.530 0.526
Br 2i 0.909 0.080 0.819
Br 2i 0.804 0.172 0.299
Br 2i 0.814 0.679 0.299
Br 2i 0.327 0.693 0.330
Br 2i 0.676 0.778 0.658
Br 2i 0.420 0.114 0.852
Br 2i 0.917 0.586 0.814
Br 2i 0.807 0.365 0.980
Sm has 5 to 8 Br at 2.88–3.19 Å; Au has 1 to 3 Br at 2.57–3.28 Å.
Volume 28.03 Å³/atom. Energy +7.3 meV/atom.
By those neighbours, the Sm polyhedra share edges and faces with one another and form sheets; the Au polyhedra share corners with one another and form isolated groups. All the bonds between cations and anions together form sheets.

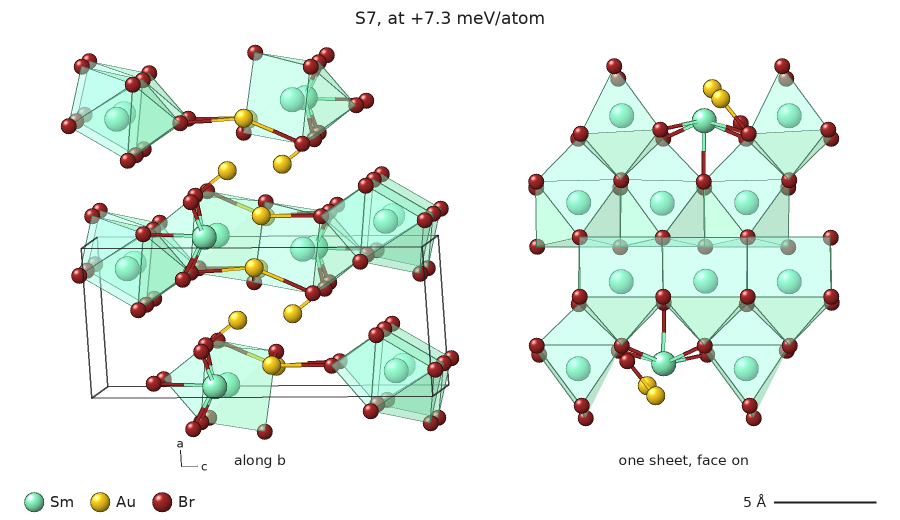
S7, at +7.3 meV/atom, seen along b (left) and as one sheet, face on (right), with its conventional cell outlined. Polyhedra are drawn round Sm where four to nine neighbours enclose it.

S8, with 36 atoms in the cell that was calculated:
P1; a 6.809, b 8.140, c 19.532, α 83.1, β 82.0, γ 72.5
Sm 0.149 0.497 0.602
Sm 0.259 0.288 0.369
Sm 0.258 0.787 0.368
Sm 0.166 0.996 0.595
Sm 0.285 0.096 0.137
Sm 0.090 0.688 0.835
Sm 0.254 0.604 0.137
Sm 0.078 0.208 0.840
Au 0.655 0.983 0.023
Au 0.958 0.131 0.996
Au 0.643 0.641 0.052
Au 0.570 0.335 0.041
Au 0.295 0.235 0.982
Au 0.324 0.886 0.008
Br 0.408 0.702 0.516
Br 0.408 0.212 0.516
Br 0.479 0.281 0.213
Br 0.099 0.672 0.989
Br 0.403 0.364 0.845
Br 0.952 0.935 0.148
Br 0.952 0.418 0.137
Br 0.380 0.874 0.848
Br 0.479 0.771 0.214
Br 0.913 0.517 0.743
Br 0.844 0.019 0.789
Br 0.809 0.504 0.908
Br 0.329 0.688 0.692
Br 0.569 0.960 0.364
Br 0.062 0.114 0.285
Br 0.845 0.834 0.606
Br 0.012 0.574 0.457
Br 0.015 0.073 0.455
Br 0.323 0.165 0.693
Br 0.569 0.461 0.364
Br 0.052 0.609 0.286
Br 0.843 0.313 0.605
Sm has 5 to 8 Br at 2.83–3.19 Å; Au has 1 to 4 Br at 2.73–3.81 Å (uncounted ones from 3.42).
Volume 28.30 Å³/atom. Energy +9.4 meV/atom.
By those neighbours, the Sm polyhedra share corners, edges and faces with one another and form sheets; the Au polyhedra share corners and edges with one another and form isolated groups and sheets. All the bonds between cations and anions together form a three-dimensional network.

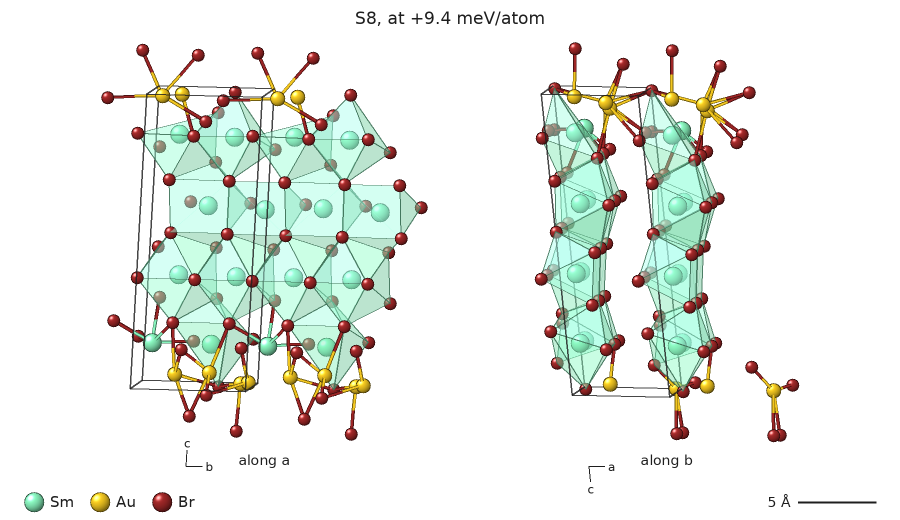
S8, at +9.4 meV/atom, seen along a (left) and along b (right), with its conventional cell outlined. Polyhedra are drawn round Sm where four to nine neighbours enclose it.

S9, with 36 atoms in the cell that was calculated:
P1; a 7.151, b 8.245, c 18.396, α 92.7, β 100.6, γ 103.6
Sm 0.049 0.114 0.380
Sm 0.066 0.887 0.618
Sm 0.070 0.393 0.623
Sm 0.044 0.609 0.375
Sm 0.002 0.148 0.857
Sm 0.113 0.853 0.142
Sm 0.060 0.655 0.877
Sm 0.054 0.346 0.121
Au 0.502 0.887 0.929
Au 0.682 0.247 0.950
Au 0.612 0.115 0.069
Au 0.432 0.754 0.049
Au 0.899 0.036 0.011
Au 0.215 0.965 0.988
Br 0.254 0.911 0.484
Br 0.256 0.418 0.484
Br 0.236 0.398 0.978
Br 0.878 0.603 0.020
Br 0.397 0.645 0.170
Br 0.718 0.356 0.828
Br 0.722 0.818 0.839
Br 0.393 0.183 0.160
Br 0.244 0.955 0.801
Br 0.871 0.046 0.198
Br 0.877 0.568 0.204
Br 0.237 0.434 0.794
Br 0.243 0.390 0.300
Br 0.362 0.707 0.650
Br 0.849 0.094 0.694
Br 0.757 0.802 0.351
Br 0.859 0.584 0.515
Br 0.861 0.091 0.515
Br 0.266 0.907 0.305
Br 0.358 0.200 0.647
Br 0.871 0.612 0.699
Br 0.752 0.295 0.349
Sm has 6 to 8 Br at 2.86–3.34 Å; Au has 1 to 5 Br at 2.48–3.94 Å (uncounted ones from 3.05); Au–Au contacts of 2.56–2.58 Å.
Volume 28.65 Å³/atom. Energy +10.6 meV/atom.
By those neighbours, the Sm polyhedra share corners, edges and faces with one another and form sheets; the Au polyhedra share corners and faces with one another and form isolated groups and chains. All the bonds between cations and anions together form a three-dimensional network.

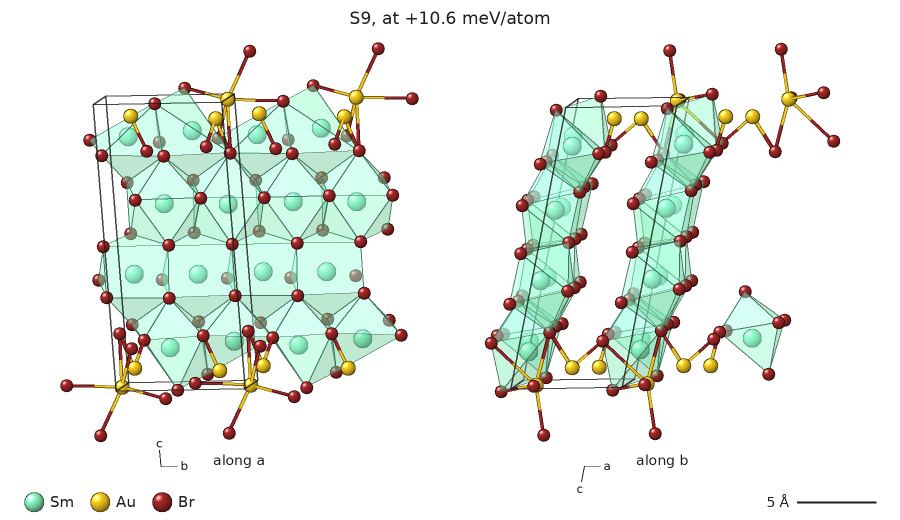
S9, at +10.6 meV/atom, seen along a (left) and along b (right), with its conventional cell outlined. Polyhedra are drawn round Sm.

S10, with 36 atoms in the cell that was calculated:
P1; a 7.596, b 8.217, c 16.805, α 97.1, β 93.9, γ 90.7
Sm 0.655 0.847 0.876
Sm 0.419 0.157 0.112
Sm 0.425 0.656 0.120
Sm 0.655 0.350 0.875
Sm 0.859 0.533 0.622
Sm 0.882 0.041 0.641
Sm 0.714 0.971 0.354
Sm 0.736 0.477 0.373
Au 0.005 0.131 0.481
Au 0.912 0.798 0.487
Au 0.241 0.923 0.552
Au 0.582 0.879 0.513
Au 0.675 0.212 0.507
Au 0.345 0.082 0.441
Br 0.742 0.630 0.004
Br 0.737 0.133 0.004
Br 0.066 0.494 0.482
Br 0.524 0.517 0.513
Br 0.143 0.790 0.673
Br 0.445 0.222 0.321
Br 0.460 0.699 0.317
Br 0.125 0.312 0.669
Br 0.948 0.212 0.308
Br 0.628 0.295 0.684
Br 0.638 0.801 0.689
Br 0.957 0.715 0.313
Br 0.905 0.586 0.817
Br 0.677 0.928 0.174
Br 0.185 0.416 0.168
Br 0.414 0.581 0.820
Br 0.354 0.378 0.988
Br 0.353 0.869 0.989
Br 0.914 0.088 0.823
Br 0.674 0.419 0.178
Br 0.194 0.921 0.173
Br 0.415 0.082 0.821
Sm has 5 to 8 Br at 2.85–3.28 Å; Au has 1 to 3 Br at 2.57–3.49 Å (uncounted ones from 3.47); Au–Au contacts of 2.57 Å.
Volume 28.84 Å³/atom. Energy +11.1 meV/atom.
By those neighbours, the Sm polyhedra share corners, edges and faces with one another and form sheets; the Au polyhedra share corners with one another and form isolated groups. All the bonds between cations and anions together form sheets.

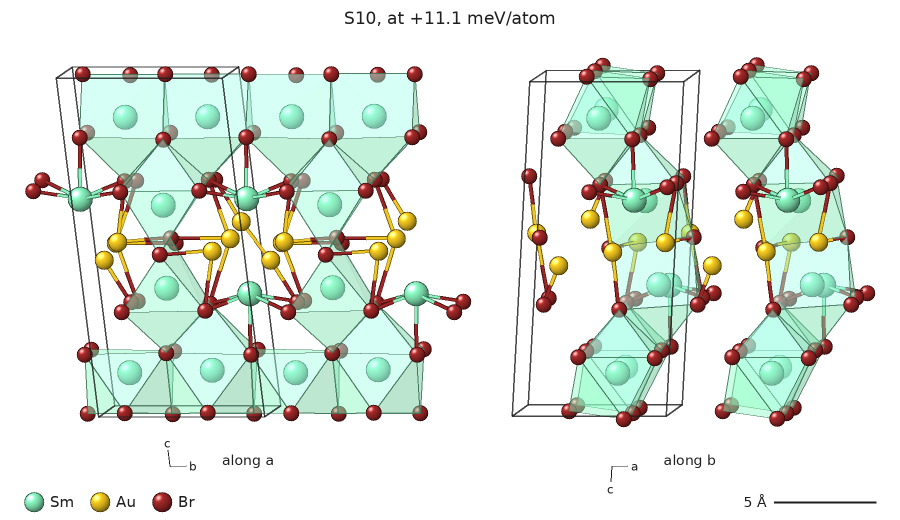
S10, at +11.1 meV/atom, seen along a (left) and along b (right), with its conventional cell outlined. Polyhedra are drawn round Sm where four to nine neighbours enclose it.

S11, with 36 atoms in the cell that was calculated:
P-1; a 7.628, b 8.223, c 16.780, α 82.9, β 87.0, γ 89.9
Sm 2i 0.869 0.846 0.618
Sm 2i 0.135 0.657 0.374
Sm 2i 0.549 0.034 0.875
Sm 2i 0.573 0.539 0.858
Au 2i 0.288 0.635 0.985
Au 2i 0.380 0.300 0.989
Au 2i 0.945 0.607 0.945
Br 2i 0.809 0.623 0.495
Br 2i 0.804 0.130 0.496
Br 2i 0.229 0.992 0.989
Br 2i 0.326 0.301 0.817
Br 2i 0.666 0.201 0.188
Br 2i 0.161 0.193 0.176
Br 2i 0.824 0.288 0.819
Br 2i 0.606 0.073 0.683
Br 2i 0.907 0.921 0.325
Br 2i 0.399 0.414 0.323
Br 2i 0.086 0.582 0.679
Sm has 5 to 8 Br at 2.84–3.22 Å; Au has 1 to 3 Br at 2.61–3.49 Å (uncounted ones from 3.49); Au–Au contacts of 2.57 Å.
Volume 28.97 Å³/atom. Energy +11.4 meV/atom.
By those neighbours, the Sm polyhedra share corners, edges and faces with one another and form sheets; the Au polyhedra share corners with one another and form isolated groups. All the bonds between cations and anions together form sheets.

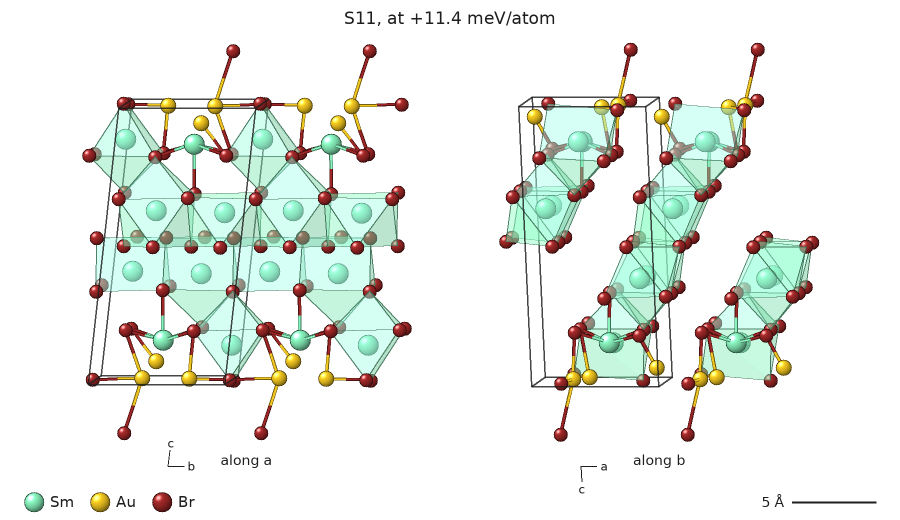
S11, at +11.4 meV/atom, seen along a (left) and along b (right), with its conventional cell outlined. Polyhedra are drawn round Sm where four to nine neighbours enclose it.

S12, with 36 atoms in the cell that was calculated:
P1; a 7.599, b 8.063, c 17.592, α 85.8, β 85.9, γ 76.8
Sm 0.348 0.228 0.623
Sm 0.543 0.975 0.377
Sm 0.546 0.471 0.377
Sm 0.350 0.723 0.624
Sm 0.774 0.206 0.110
Sm 0.106 0.991 0.859
Sm 0.794 0.715 0.140
Sm 0.106 0.489 0.886
Au 0.252 0.438 0.072
Au 0.438 0.889 0.990
Au 0.445 0.558 0.965
Au 0.507 0.212 0.988
Au 0.120 0.769 0.004
Au 0.779 0.934 0.993
Br 0.248 0.015 0.508
Br 0.248 0.517 0.508
Br 0.788 0.523 0.007
Br 0.096 0.177 0.995
Br 0.847 0.305 0.835
Br 0.047 0.913 0.166
Br 0.036 0.384 0.177
Br 0.846 0.793 0.834
Br 0.524 0.009 0.187
Br 0.368 0.686 0.808
Br 0.367 0.199 0.818
Br 0.534 0.504 0.187
Br 0.096 0.518 0.693
Br 0.297 0.781 0.337
Br 0.807 0.680 0.311
Br 0.603 0.413 0.661
Br 0.645 0.182 0.493
Br 0.646 0.683 0.492
Br 0.088 0.022 0.690
Br 0.291 0.285 0.340
Br 0.795 0.178 0.308
Br 0.596 0.918 0.663
Sm has 6 to 8 Br at 2.84–3.49 Å (uncounted ones from 3.44); Au has 1 to 5 Br at 2.47–3.75 Å (uncounted ones from 3.07); Au–Au contacts of 2.57 Å.
Volume 29.03 Å³/atom. Energy +12.4 meV/atom.
By those neighbours, the Sm polyhedra share corners, edges and faces with one another and form sheets; the Au polyhedra share corners and faces with one another and form isolated groups and sheets. All the bonds between cations and anions together form a three-dimensional network.

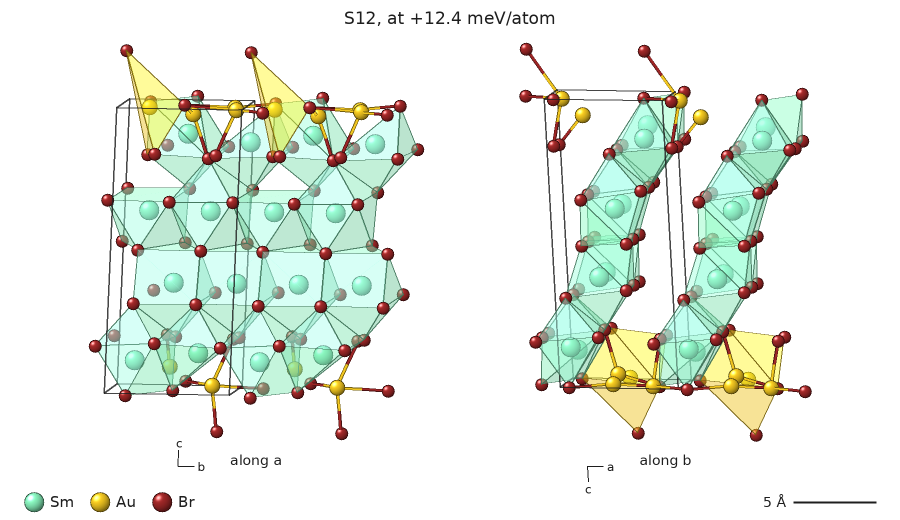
S12, at +12.4 meV/atom, seen along a (left) and along b (right), with its conventional cell outlined. Polyhedra are drawn round Sm and Au where four to nine neighbours enclose it.

S13, with 36 atoms in the cell that was calculated:
P-1; a 7.662, b 8.251, c 17.552, α 91.4, β 101.3, γ 101.8
Sm 2i 0.643 0.157 0.625
Sm 2i 0.357 0.340 0.376
Sm 2i 0.971 0.982 0.875
Sm 2i 0.979 0.483 0.860
Au 2i 0.206 0.406 0.013
Au 2i 0.140 0.730 0.005
Au 2i 0.532 0.342 0.000
Br 2i 0.695 0.412 0.507
Br 2i 0.698 0.914 0.507
Br 2i 0.293 0.061 0.016
Br 2i 0.218 0.787 0.837
Br 2i 0.787 0.734 0.165
Br 2i 0.303 0.821 0.190
Br 2i 0.699 0.677 0.810
Br 2i 0.921 0.964 0.693
Br 2i 0.588 0.134 0.337
Br 2i 0.070 0.533 0.312
Br 2i 0.415 0.367 0.664
Sm has 5 to 8 Br at 2.86–3.20 Å; Au has 1 or 3 Br at 2.70–3.32 Å (uncounted ones from 3.36).
Volume 29.52 Å³/atom. Energy +12.5 meV/atom.
By those neighbours, the Sm polyhedra share edges and faces with one another and form sheets; the Au polyhedra share corners with one another and form isolated groups. All the bonds between cations and anions together form sheets.

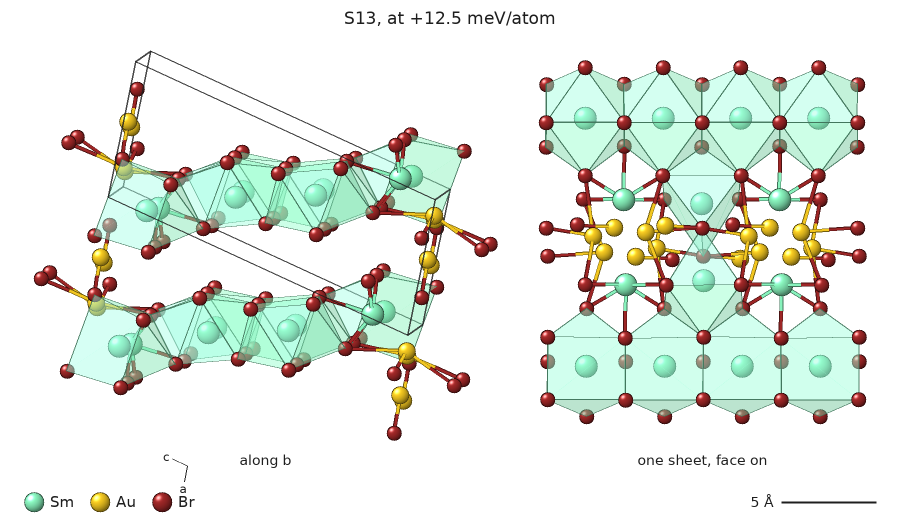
S13, at +12.5 meV/atom, seen along b (left) and as one sheet, face on (right), with its conventional cell outlined. Polyhedra are drawn round Sm where four to nine neighbours enclose it.

S14, with 36 atoms in the cell that was calculated:
P-1; a 7.580, b 8.067, c 17.291, α 89.2, β 78.7, γ 88.9
Sm 2i 0.567 0.621 0.623
Sm 2i 0.434 0.880 0.382
Sm 2i 0.266 0.642 0.140
Sm 2i 0.311 0.147 0.110
Au 2i 0.997 0.416 0.063
Au 2i 0.873 0.748 0.074
Au 2i 0.644 0.564 0.016
Br 2i 0.699 0.376 0.497
Br 2i 0.697 0.868 0.496
Br 2i 0.311 0.874 0.995
Br 2i 0.487 0.119 0.823
Br 2i 0.515 0.389 0.183
Br 2i 0.020 0.364 0.202
Br 2i 0.993 0.083 0.825
Br 2i 0.306 0.875 0.673
Br 2i 0.211 0.126 0.321
Br 2i 0.692 0.629 0.323
Br 2i 0.802 0.358 0.680
Sm has 6 to 8 Br at 2.84–3.28 Å; Au has 1 or 4 Br at 2.46–3.78 Å (uncounted ones from 3.12); Au–Au contacts of 2.55 Å.
Volume 28.79 Å³/atom. Energy +13.5 meV/atom.
By those neighbours, the Sm polyhedra share corners, edges and faces with one another and form sheets; the Au polyhedra share edges with one another and form isolated groups. All the bonds between cations and anions together form sheets.

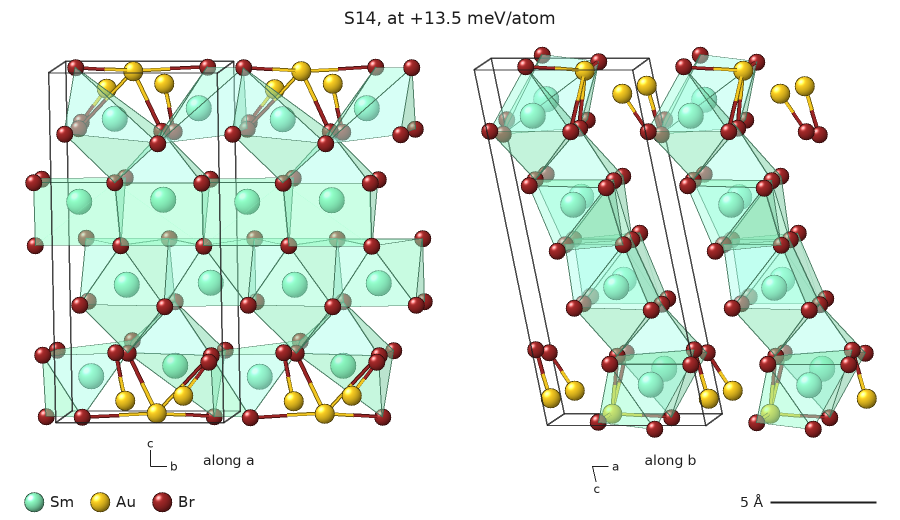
S14, at +13.5 meV/atom, seen along a (left) and along b (right), with its conventional cell outlined. Polyhedra are drawn round Sm.

S15, with 36 atoms in the cell that was calculated:
P-1; a 7.571, b 8.190, c 16.861, α 97.0, β 96.8, γ 90.5
Sm 2i 0.192 0.658 0.119
Sm 2i 0.805 0.846 0.889
Sm 2i 0.000 0.966 0.374
Sm 2i 0.018 0.461 0.358
Au 2i 0.127 0.300 0.511
Au 2i 0.218 0.637 0.514
Au 2i 0.424 0.395 0.443
Br 2i 0.184 0.869 0.985
Br 2i 0.186 0.375 0.984
Br 2i 0.277 0.993 0.510
Br 2i 0.253 0.714 0.316
Br 2i 0.728 0.805 0.678
Br 2i 0.244 0.800 0.688
Br 2i 0.751 0.698 0.316
Br 2i 0.453 0.418 0.164
Br 2i 0.028 0.586 0.822
Br 2i 0.542 0.080 0.839
Br 2i 0.976 0.928 0.183
Sm has 5 to 8 Br at 2.87–3.28 Å; Au has 1 to 3 Br at 2.60–3.52 Å (uncounted ones from 3.51); Au–Au contacts of 2.57 Å.
Volume 28.61 Å³/atom. Energy +13.9 meV/atom.
By those neighbours, the Sm polyhedra share corners, edges and faces with one another and form sheets; the Au polyhedra share corners with one another and form isolated groups. All the bonds between cations and anions together form sheets.

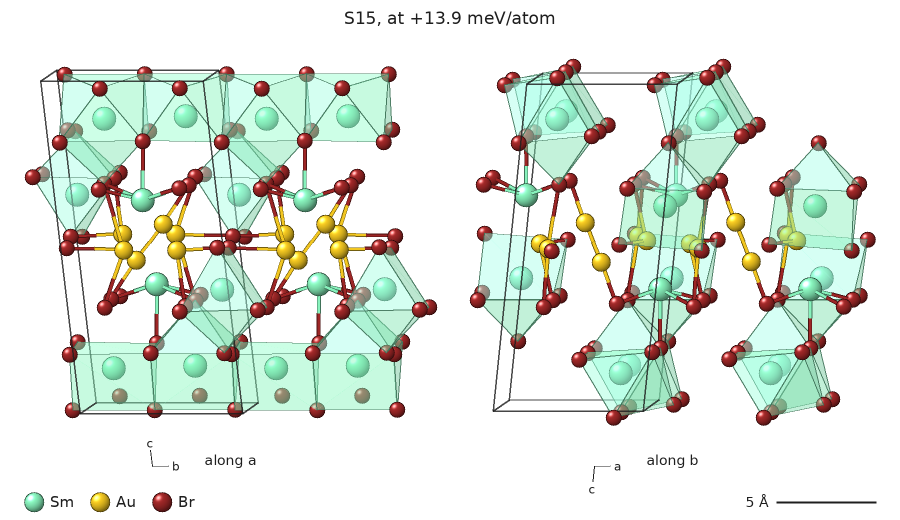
S15, at +13.9 meV/atom, seen along a (left) and along b (right), with its conventional cell outlined. Polyhedra are drawn round Sm where four to nine neighbours enclose it.

S16, with 36 atoms in the cell that was calculated:
P1; a 6.789, b 8.054, c 19.727, α 97.1, β 95.1, γ 106.8
Sm 0.298 0.507 0.382
Sm 0.400 0.851 0.609
Sm 0.413 0.356 0.615
Sm 0.290 0.005 0.382
Sm 0.483 0.200 0.847
Sm 0.267 0.181 0.153
Sm 0.464 0.686 0.848
Sm 0.259 0.680 0.143
Au 0.406 0.196 0.001
Au 0.754 0.107 0.986
Au 0.476 0.557 0.011
Au 0.414 0.852 0.989
Au 0.799 0.414 0.076
Au 0.117 0.346 0.029
Br 0.544 0.845 0.468
Br 0.545 0.343 0.470
Br 0.756 0.542 0.922
Br 0.048 0.865 0.055
Br 0.583 0.011 0.153
Br 0.157 0.360 0.851
Br 0.163 0.876 0.851
Br 0.602 0.523 0.169
Br 0.697 0.974 0.787
Br 0.069 0.406 0.227
Br 0.064 0.905 0.230
Br 0.650 0.459 0.757
Br 0.484 0.781 0.297
Br 0.721 0.690 0.617
Br 0.235 0.080 0.701
Br 0.981 0.182 0.376
Br 0.153 0.513 0.527
Br 0.152 0.019 0.527
Br 0.491 0.277 0.299
Br 0.722 0.175 0.618
Br 0.230 0.597 0.701
Br 0.980 0.676 0.377
Sm has 6 to 8 Br at 2.84–3.20 Å; Au has 1 to 6 Br at 2.58–3.92 Å (uncounted ones from 3.36).
Volume 28.22 Å³/atom. Energy +14.3 meV/atom.
By those neighbours, the Sm polyhedra share corners, edges and faces with one another and form chains; the Au polyhedra share corners, edges and faces with one another and form chains. All the bonds between cations and anions together form a three-dimensional network.

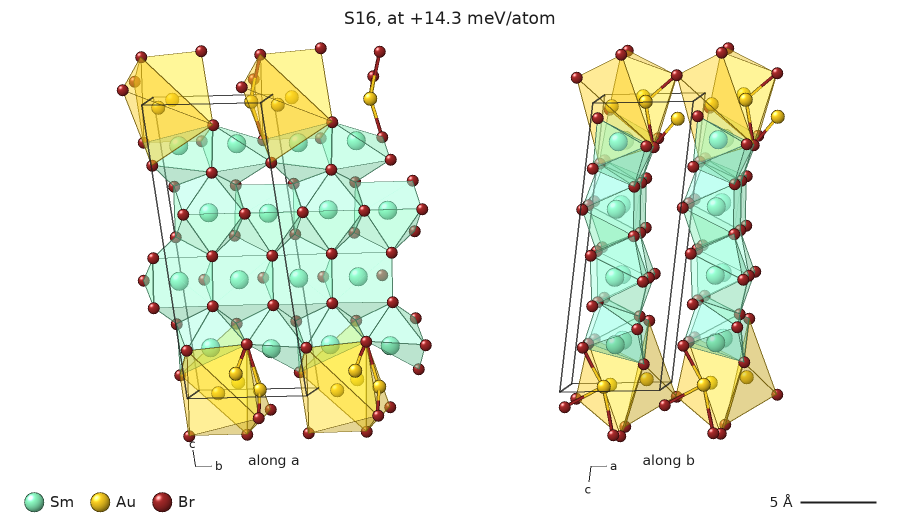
S16, at +14.3 meV/atom, seen along a (left) and along b (right), with its conventional cell outlined. Polyhedra are drawn round Sm and Au where four to nine neighbours enclose it.

S17, with 36 atoms in the cell that was calculated:
P1; a 7.234, b 8.326, c 18.302, α 94.3, β 100.0, γ 105.3
Sm 0.041 0.110 0.379
Sm 0.042 0.899 0.618
Sm 0.047 0.401 0.621
Sm 0.039 0.608 0.375
Sm 0.982 0.171 0.858
Sm 0.113 0.843 0.139
Sm 0.991 0.673 0.863
Sm 0.087 0.329 0.134
Au 0.473 0.890 0.919
Au 0.755 0.330 0.012
Au 0.563 0.058 0.060
Au 0.360 0.723 0.028
Au 0.878 0.050 0.003
Au 0.183 0.966 0.981
Br 0.240 0.921 0.485
Br 0.241 0.424 0.484
Br 0.252 0.391 0.990
Br 0.813 0.642 0.007
Br 0.400 0.651 0.166
Br 0.693 0.348 0.842
Br 0.680 0.844 0.825
Br 0.402 0.171 0.165
Br 0.208 0.972 0.797
Br 0.872 0.033 0.195
Br 0.883 0.549 0.198
Br 0.211 0.464 0.800
Br 0.250 0.392 0.302
Br 0.332 0.722 0.649
Br 0.827 0.112 0.692
Br 0.752 0.789 0.347
Br 0.843 0.584 0.512
Br 0.843 0.088 0.511
Br 0.260 0.903 0.305
Br 0.332 0.220 0.649
Br 0.833 0.612 0.694
Br 0.752 0.286 0.345
Sm has 6 or 8 Br at 2.85–3.33 Å; Au has 1 to 5 Br at 2.53–4.05 Å (uncounted ones from 3.08); Au–Au contacts of 2.57 Å.
Volume 28.86 Å³/atom. Energy +14.4 meV/atom.
By those neighbours, the Sm polyhedra share corners, edges and faces with one another and form sheets; the Au polyhedra share corners and faces with one another and form chains. All the bonds between cations and anions together form a three-dimensional network.

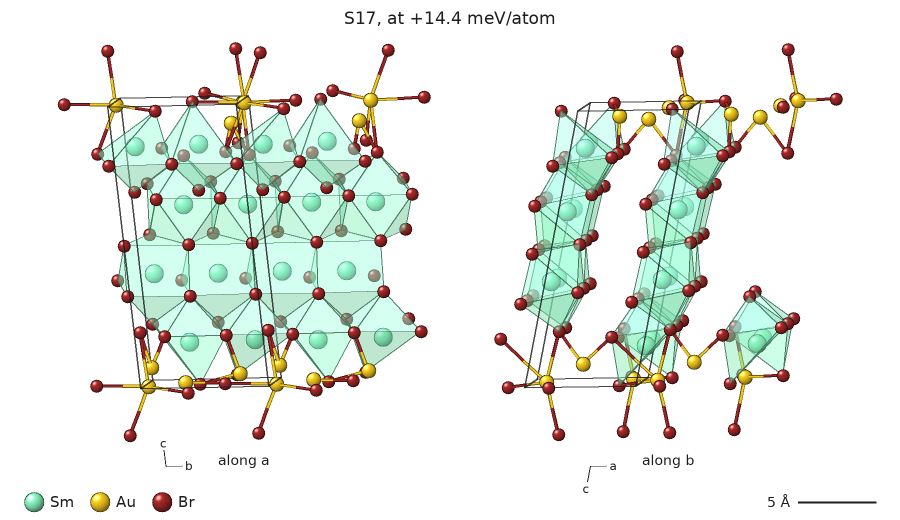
S17, at +14.4 meV/atom, seen along a (left) and along b (right), with its conventional cell outlined. Polyhedra are drawn round Sm.

S18, with 36 atoms in the cell that was calculated:
P-1; a 7.507, b 8.047, c 16.925, α 90.6, β 94.5, γ 91.5
Sm 2i 0.643 0.126 0.884
Sm 2i 0.349 0.375 0.109
Sm 2i 0.650 0.141 0.361
Sm 2i 0.619 0.647 0.387
Au 2i 0.967 0.910 0.437
Au 2i 0.080 0.248 0.425
Au 2i 0.345 0.064 0.484
Br 2i 0.697 0.884 0.017
Br 2i 0.694 0.376 0.016
Br 2i 0.694 0.377 0.505
Br 2i 0.626 0.624 0.678
Br 2i 0.369 0.888 0.314
Br 2i 0.862 0.867 0.297
Br 2i 0.113 0.583 0.678
Br 2i 0.896 0.380 0.842
Br 2i 0.594 0.622 0.181
Br 2i 0.109 0.123 0.161
Br 2i 0.393 0.859 0.820
Sm has 6 to 8 Br at 2.86–3.48 Å; Au has 1 to 4 Br at 2.46–3.75 Å (uncounted ones from 3.47); Au–Au contacts of 2.57 Å.
Volume 28.30 Å³/atom. Energy +14.5 meV/atom.
By those neighbours, the Sm polyhedra share corners, edges and faces with one another and form sheets; the Au polyhedra share corners and edges with one another and form isolated groups. All the bonds between cations and anions together form a three-dimensional network.

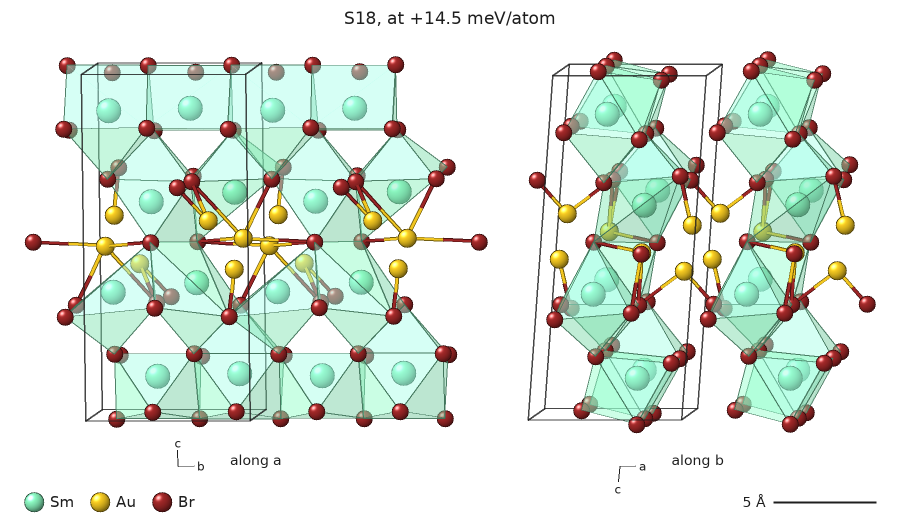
S18, at +14.5 meV/atom, seen along a (left) and along b (right), with its conventional cell outlined. Polyhedra are drawn round Sm.

S19, with 36 atoms in the cell that was calculated:
P-1; a 7.289, b 8.305, c 18.259, α 94.8, β 99.8, γ 106.7
Sm 2i 0.001 0.104 0.881
Sm 2i 0.005 0.399 0.124
Sm 2i 0.925 0.168 0.362
Sm 2i 0.953 0.678 0.368
Au 2i 0.842 0.030 0.509
Au 2i 0.698 0.294 0.492
Au 2i 0.463 0.949 0.426
Br 2i 0.200 0.920 0.987
Br 2i 0.200 0.426 0.987
Br 2i 0.226 0.379 0.491
Br 2i 0.356 0.650 0.663
Br 2i 0.636 0.830 0.330
Br 2i 0.173 0.983 0.307
Br 2i 0.838 0.534 0.696
Br 2i 0.205 0.387 0.803
Br 2i 0.291 0.729 0.153
Br 2i 0.786 0.101 0.194
Br 2i 0.710 0.776 0.847
Sm has 6 or 8 Br at 2.86–3.40 Å; Au has 2 or 4 Br at 2.59–3.48 Å; Au–Au contacts of 2.55 Å.
Volume 28.69 Å³/atom. Energy +14.6 meV/atom.
By those neighbours, the Sm polyhedra share corners, edges and faces with one another and form sheets; the Au polyhedra share corners and edges with one another and form chains. All the bonds between cations and anions together form a three-dimensional network.

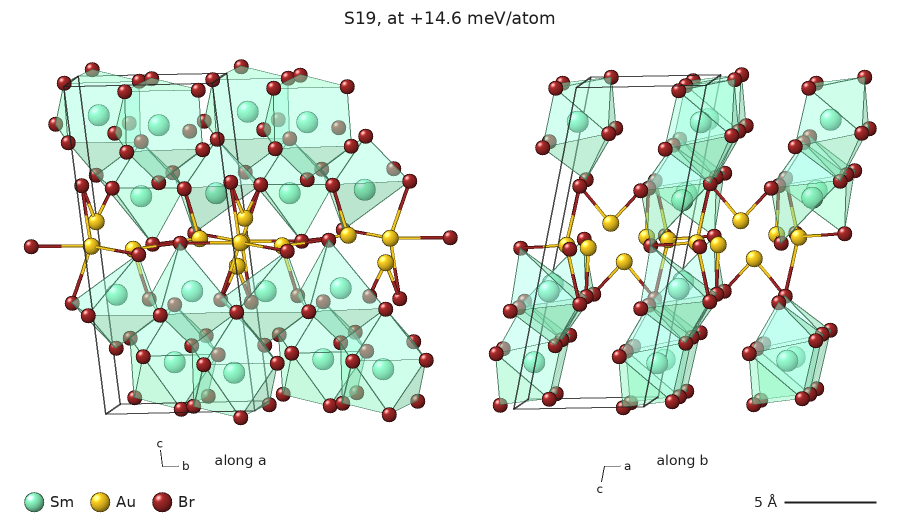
S19, at +14.6 meV/atom, seen along a (left) and along b (right), with its conventional cell outlined. Polyhedra are drawn round Sm.

S20, with 36 atoms in the cell that was calculated:
P1; a 7.918, b 8.092, c 17.769, α 95.1, β 93.2, γ 108.1
Sm 0.487 0.858 0.376
Sm 0.698 0.723 0.621
Sm 0.696 0.222 0.622
Sm 0.487 0.363 0.376
Sm 0.956 0.598 0.859
Sm 0.266 0.996 0.145
Sm 0.967 0.100 0.860
Sm 0.215 0.479 0.134
Au 0.944 0.863 0.996
Au 0.345 0.470 0.985
Au 0.703 0.532 0.988
Au 0.248 0.129 0.989
Au 0.593 0.800 0.005
Au 0.242 0.767 0.994
Br 0.398 0.605 0.491
Br 0.397 0.105 0.490
Br 0.920 0.356 0.984
Br 0.575 0.097 0.055
Br 0.985 0.148 0.159
Br 0.215 0.423 0.825
Br 0.218 0.919 0.826
Br 0.978 0.675 0.159
Br 0.699 0.764 0.805
Br 0.492 0.803 0.198
Br 0.490 0.350 0.198
Br 0.696 0.255 0.805
Br 0.215 0.516 0.312
Br 0.452 0.903 0.658
Br 0.959 0.565 0.688
Br 0.728 0.176 0.336
Br 0.788 0.980 0.508
Br 0.788 0.475 0.508
Br 0.226 0.017 0.311
Br 0.454 0.406 0.659
Br 0.962 0.066 0.687
Br 0.738 0.680 0.343
Sm has 6 or 8 Br at 2.83–3.30 Å; Au has 1 to 7 Br at 2.53–4.07 Å (uncounted ones from 3.52); Au–Au contacts of 2.58 Å.
Volume 29.82 Å³/atom. Energy +15.1 meV/atom.
By those neighbours, the Sm polyhedra share corners, edges and faces with one another and form sheets; the Au polyhedra share corners, edges and faces with one another and form sheets. All the bonds between cations and anions together form a three-dimensional network.

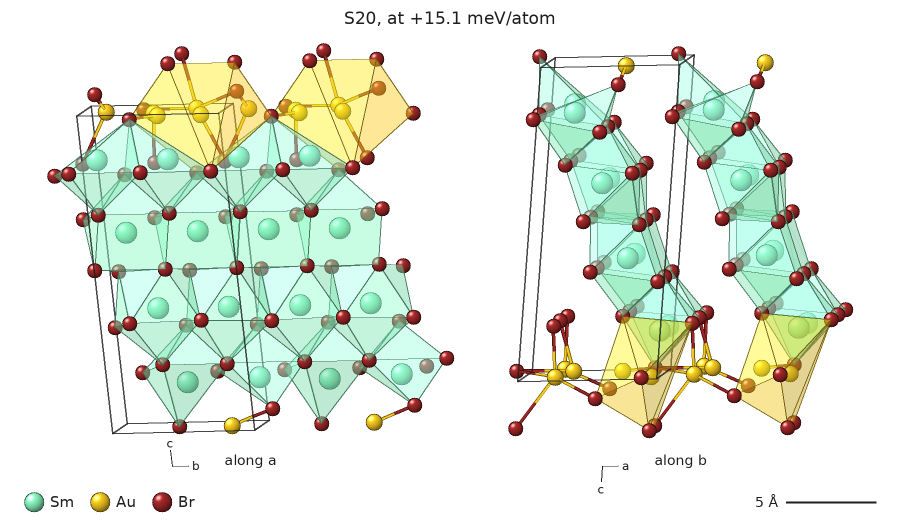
S20, at +15.1 meV/atom, seen along a (left) and along b (right), with its conventional cell outlined. Polyhedra are drawn round Sm and Au where four to nine neighbours enclose it.

S21, with 36 atoms in the cell that was calculated:
P-1; a 7.693, b 8.209, c 16.870, α 82.8, β 89.3, γ 79.4
Sm 2i 0.338 0.182 0.385
Sm 2i 0.662 0.321 0.615
Sm 2i 0.531 0.465 0.127
Sm 2i 0.543 0.960 0.143
Au 2i 0.299 0.901 0.011
Au 2i 0.366 0.228 0.005
Au 2i 0.965 0.841 0.000
Br 2i 0.316 0.404 0.515
Br 2i 0.316 0.901 0.515
Br 2i 0.213 0.553 0.016
Br 2i 0.291 0.239 0.194
Br 2i 0.707 0.262 0.806
Br 2i 0.206 0.350 0.831
Br 2i 0.791 0.169 0.171
Br 2i 0.084 0.984 0.343
Br 2i 0.420 0.094 0.679
Br 2i 0.920 0.516 0.656
Br 2i 0.571 0.409 0.317
Sm has 5 to 8 Br at 2.87–3.21 Å; Au has 1 or 3 Br at 2.74–3.29 Å.
Volume 28.86 Å³/atom. Energy +15.3 meV/atom.

S22, with 36 atoms in the cell that was calculated:
P-1; a 7.789, b 8.213, c 17.373, α 93.0, β 99.4, γ 99.1
Sm 2i 0.643 0.158 0.624
Sm 2i 0.357 0.339 0.377
Sm 2i 0.966 0.981 0.870
Sm 2i 0.968 0.482 0.856
Au 2i 0.069 0.295 0.000
Au 2i 0.244 0.627 0.007
Au 2i 0.419 0.354 0.007
Br 2i 0.689 0.403 0.503
Br 2i 0.693 0.905 0.504
Br 2i 0.286 0.040 0.013
Br 2i 0.206 0.769 0.832
Br 2i 0.800 0.745 0.171
Br 2i 0.301 0.814 0.189
Br 2i 0.699 0.685 0.810
Br 2i 0.916 0.955 0.688
Br 2i 0.580 0.119 0.333
Br 2i 0.077 0.543 0.318
Br 2i 0.423 0.382 0.668
Sm has 5 to 8 Br at 2.85–3.20 Å; Au has 1 or 3 Br at 2.63–3.47 Å (uncounted ones from 3.27); Au–Au contacts of 2.57 Å.
Volume 29.98 Å³/atom. Energy +15.4 meV/atom.

S23, with 36 atoms in the cell that was calculated:
P1; a 6.837, b 8.088, c 19.841, α 95.4, β 95.3, γ 107.0
Sm 0.310 0.533 0.391
Sm 0.429 0.864 0.616
Sm 0.417 0.358 0.611
Sm 0.297 0.025 0.384
Sm 0.478 0.173 0.846
Sm 0.258 0.214 0.157
Sm 0.481 0.684 0.843
Sm 0.232 0.711 0.149
Au 0.218 0.049 0.005
Au 0.573 0.268 0.997
Au 0.610 0.611 0.981
Au 0.302 0.742 0.998
Au 0.934 0.501 0.001
Au 0.252 0.391 0.021
Br 0.560 0.866 0.472
Br 0.556 0.356 0.470
Br 0.177 0.354 0.851
Br 0.951 0.891 0.080
Br 0.555 0.031 0.151
Br 0.244 0.093 0.702
Br 0.162 0.851 0.851
Br 0.560 0.549 0.155
Br 0.733 0.010 0.928
Br 0.017 0.416 0.212
Br 0.067 0.938 0.243
Br 0.703 0.467 0.785
Br 0.474 0.792 0.299
Br 0.733 0.682 0.619
Br 0.666 0.957 0.759
Br 0.994 0.209 0.382
Br 0.170 0.533 0.531
Br 0.167 0.025 0.530
Br 0.483 0.313 0.300
Br 0.735 0.197 0.619
Br 0.244 0.580 0.702
Br 0.991 0.693 0.382
Sm has 6 to 8 Br at 2.84–3.18 Å; Au has 1 to 5 Br at 2.58–3.91 Å (uncounted ones from 3.25); Au–Au contacts of 2.58 Å.
Volume 28.78 Å³/atom. Energy +15.6 meV/atom.

S24, with 36 atoms in the cell that was calculated:
P1; a 6.686, b 8.110, c 19.672, α 96.1, β 93.8, γ 108.7
Sm 0.139 0.781 0.386
Sm 0.238 0.614 0.615
Sm 0.243 0.118 0.616
Sm 0.134 0.278 0.385
Sm 0.064 0.942 0.150
Sm 0.100 0.458 0.157
Sm 0.266 0.935 0.841
Sm 0.310 0.445 0.852
Au 0.369 0.818 0.969
Au 0.305 0.470 0.011
Au 0.683 0.703 0.978
Au 0.029 0.640 0.028
Au 0.082 0.975 0.989
Au 0.688 0.496 0.084
Br 0.386 0.616 0.470
Br 0.389 0.119 0.471
Br 0.522 0.249 0.933
Br 0.857 0.131 0.064
Br 0.416 0.278 0.151
Br 0.969 0.119 0.861
Br 0.963 0.586 0.848
Br 0.413 0.804 0.154
Br 0.501 0.729 0.774
Br 0.888 0.672 0.236
Br 0.894 0.177 0.237
Br 0.481 0.216 0.761
Br 0.322 0.056 0.298
Br 0.561 0.454 0.618
Br 0.037 0.833 0.701
Br 0.818 0.447 0.384
Br 0.988 0.277 0.531
Br 0.992 0.779 0.531
Br 0.334 0.559 0.299
Br 0.558 0.946 0.619
Br 0.056 0.340 0.704
Br 0.816 0.944 0.384
Sm has 6 or 8 Br at 2.85–3.37 Å; Au has 1 to 5 Br at 2.63–4.15 Å (uncounted ones from 3.17); Au–Au contacts of 2.56 Å.
Volume 27.75 Å³/atom. Energy +15.8 meV/atom.

S25, with 36 atoms in the cell that was calculated:
P1; a 6.875, b 8.063, c 19.650, α 96.7, β 93.7, γ 107.5
Sm 0.364 0.527 0.393
Sm 0.453 0.866 0.617
Sm 0.456 0.365 0.620
Sm 0.350 0.022 0.386
Sm 0.484 0.195 0.853
Sm 0.294 0.186 0.155
Sm 0.455 0.681 0.847
Sm 0.317 0.701 0.153
Au 0.094 0.122 0.001
Au 0.692 0.965 0.969
Au 0.288 0.472 0.014
Au 0.317 0.796 0.993
Au 0.488 0.191 0.010
Au 0.872 0.322 0.970
Br 0.605 0.867 0.473
Br 0.605 0.357 0.474
Br 0.713 0.560 0.942
Br 0.022 0.838 0.078
Br 0.620 0.031 0.149
Br 0.158 0.348 0.846
Br 0.156 0.867 0.853
Br 0.610 0.512 0.146
Br 0.690 0.971 0.782
Br 0.072 0.408 0.209
Br 0.122 0.918 0.244
Br 0.674 0.468 0.768
Br 0.538 0.784 0.299
Br 0.763 0.699 0.623
Br 0.263 0.085 0.704
Br 0.045 0.201 0.383
Br 0.212 0.527 0.533
Br 0.209 0.029 0.532
Br 0.532 0.304 0.299
Br 0.767 0.194 0.625
Br 0.252 0.595 0.703
Br 0.047 0.685 0.384
Sm has 6 to 8 Br at 2.84–3.14 Å; Au has 1 to 4 Br at 2.57–3.89 Å (uncounted ones from 3.23).
Volume 28.49 Å³/atom. Energy +16.8 meV/atom.

S26, with 36 atoms in the cell that was calculated:
P1; a 7.551, b 8.253, c 17.508, α 90.8, β 93.4, γ 106.0
Sm 0.913 0.034 0.376
Sm 0.797 0.263 0.623
Sm 0.799 0.760 0.622
Sm 0.911 0.533 0.376
Sm 0.633 0.475 0.873
Sm 0.066 0.817 0.133
Sm 0.615 0.975 0.858
Sm 0.106 0.326 0.135
Au 0.452 0.861 0.013
Au 0.936 0.374 0.979
Au 0.584 0.200 0.005
Au 0.098 0.690 0.976
Au 0.856 0.049 0.013
Au 0.193 0.025 0.996
Br 0.053 0.323 0.491
Br 0.053 0.821 0.490
Br 0.343 0.378 0.999
Br 0.705 0.702 0.017
Br 0.354 0.656 0.162
Br 0.358 0.650 0.837
Br 0.355 0.159 0.828
Br 0.355 0.130 0.171
Br 0.873 0.283 0.807
Br 0.836 0.019 0.190
Br 0.837 0.496 0.186
Br 0.875 0.789 0.816
Br 0.159 0.347 0.309
Br 0.059 0.078 0.659
Br 0.564 0.458 0.694
Br 0.648 0.716 0.339
Br 0.658 0.972 0.508
Br 0.655 0.472 0.509
Br 0.147 0.839 0.307
Br 0.063 0.580 0.660
Br 0.552 0.947 0.689
Br 0.648 0.215 0.341
Sm has 5 to 8 Br at 2.83–3.41 Å; Au has 1 to 4 Br at 2.60–3.58 Å (uncounted ones from 3.15); Au–Au contacts of 2.56 Å.
Volume 29.06 Å³/atom. Energy +16.9 meV/atom.

S27, with 36 atoms in the cell that was calculated:
P1; a 7.433, b 8.180, c 18.187, α 96.6, β 92.3, γ 106.0
Sm 0.517 0.879 0.378
Sm 0.710 0.738 0.618
Sm 0.707 0.239 0.621
Sm 0.519 0.379 0.379
Sm 0.950 0.606 0.859
Sm 0.278 0.009 0.143
Sm 0.970 0.114 0.849
Sm 0.264 0.505 0.148
Au 0.808 0.869 0.993
Au 0.307 0.354 0.995
Au 0.671 0.527 0.994
Au 0.176 0.022 0.980
Au 0.418 0.696 0.017
Au 0.067 0.706 0.023
Br 0.410 0.630 0.489
Br 0.407 0.129 0.489
Br 0.896 0.341 0.974
Br 0.559 0.040 0.030
Br 0.998 0.188 0.161
Br 0.234 0.432 0.831
Br 0.230 0.910 0.828
Br 0.994 0.695 0.173
Br 0.689 0.786 0.807
Br 0.537 0.833 0.203
Br 0.541 0.344 0.195
Br 0.686 0.274 0.795
Br 0.244 0.539 0.313
Br 0.451 0.929 0.653
Br 0.973 0.575 0.690
Br 0.776 0.186 0.344
Br 0.817 0.990 0.509
Br 0.820 0.486 0.510
Br 0.250 0.048 0.309
Br 0.449 0.436 0.653
Br 0.984 0.072 0.686
Br 0.778 0.685 0.347
Sm has 5 to 8 Br at 2.83–3.34 Å (uncounted ones from 3.44); Au has 1 or 2 Br at 2.57–3.17 Å.
Volume 29.25 Å³/atom. Energy +16.9 meV/atom.

S28, with 36 atoms in the cell that was calculated:
P1; a 7.661, b 8.205, c 17.912, α 77.4, β 89.6, γ 74.9
Sm 0.387 0.691 0.626
Sm 0.511 0.529 0.379
Sm 0.513 0.027 0.379
Sm 0.384 0.191 0.625
Sm 0.700 0.852 0.132
Sm 0.204 0.372 0.865
Sm 0.693 0.346 0.142
Sm 0.198 0.869 0.867
Au 0.508 0.881 0.981
Au 0.026 0.405 0.020
Au 0.467 0.189 0.016
Au 0.795 0.225 0.997
Au 0.176 0.075 0.004
Au 0.676 0.567 0.983
Br 0.254 0.529 0.510
Br 0.253 0.027 0.510
Br 0.935 0.879 0.998
Br 0.287 0.546 0.996
Br 0.937 0.695 0.834
Br 0.964 0.516 0.165
Br 0.961 0.017 0.175
Br 0.937 0.206 0.830
Br 0.446 0.641 0.185
Br 0.448 0.086 0.810
Br 0.453 0.588 0.810
Br 0.446 0.130 0.193
Br 0.143 0.966 0.693
Br 0.255 0.359 0.340
Br 0.755 0.254 0.313
Br 0.645 0.862 0.661
Br 0.646 0.691 0.493
Br 0.643 0.191 0.493
Br 0.144 0.469 0.691
Br 0.254 0.858 0.342
Br 0.751 0.749 0.309
Br 0.644 0.360 0.661
Sm has 5 to 8 Br at 2.84–3.40 Å; Au has 1 to 3 Br at 2.56–3.55 Å (uncounted ones from 3.35); Au–Au contacts of 2.56 Å.
Volume 29.43 Å³/atom. Energy +17.0 meV/atom.

S29, with 36 atoms in the cell that was calculated:
P1; a 6.595, b 8.020, c 19.706, α 96.4, β 95.2, γ 107.4
Sm 0.323 0.516 0.385
Sm 0.435 0.858 0.615
Sm 0.439 0.358 0.617
Sm 0.319 0.016 0.384
Sm 0.508 0.191 0.853
Sm 0.250 0.184 0.148
Sm 0.489 0.684 0.849
Sm 0.268 0.690 0.151
Au 0.180 0.126 0.974
Au 0.750 0.018 0.958
Au 0.396 0.530 0.009
Au 0.364 0.844 0.992
Au 0.581 0.248 0.027
Au 0.010 0.357 0.043
Br 0.578 0.854 0.470
Br 0.579 0.352 0.471
Br 0.757 0.534 0.932
Br 0.001 0.841 0.069
Br 0.588 0.023 0.153
Br 0.169 0.352 0.848
Br 0.164 0.860 0.845
Br 0.594 0.515 0.156
Br 0.699 0.966 0.774
Br 0.059 0.409 0.227
Br 0.074 0.915 0.238
Br 0.684 0.459 0.763
Br 0.511 0.786 0.298
Br 0.760 0.692 0.619
Br 0.252 0.084 0.703
Br 0.996 0.188 0.382
Br 0.180 0.521 0.531
Br 0.179 0.022 0.530
Br 0.506 0.291 0.298
Br 0.761 0.186 0.619
Br 0.247 0.588 0.703
Br 0.998 0.682 0.381
Sm has 6 or 8 Br at 2.84–3.32 Å; Au has 3 Br at 2.93–3.88 Å.
Volume 27.22 Å³/atom. Energy +17.1 meV/atom.

The lowest state's formation energy from the elements is -1.664 eV per atom. It lies at +151.9 meV/atom against the lowest mixture of the competing phases that were tried. At 0 K in this potential, Sm4Au3Br11 is unstable against decomposition into SmBr3, Au and Sm2Br5. In this potential, at 100, 200, 300, 450, 600, 750 and 900 K Sm4Au3Br11 is unstable, and would split into Au, Sm2Br5 and SmBr3.
